# Powder patterns and thermal motion: Na9CaCu9Hg6Pd2Br36, polymorph F1

DFT here is VASP in r²SCAN+rVV10.

The nominal charges in Na9CaCu9Hg6Pd2Br36 are Na +1, Ca +2, Cu +1, Hg +2, Pd +2 and Br -1.

The phonons here are calculated in the learned interatomic potential that was used for the structure search.

A powder pattern is how a laboratory would recognise the phase. The lines' places follow from the cell by Bragg's law, λ = 2d sin θ, and their strengths from the structure factor F = Σ f·exp(−2π² g·U·g)·exp(2πi g·r), summed over the atoms. Here g is the reciprocal vector of length 1/d, r an atom's place, U its tensor of mean square displacements, and f its scattering strength. For X-rays f starts at the atomic number and falls with sin θ/λ, and for neutrons it's a fixed length, which doesn't grow with the atomic number. Both come from standard tables for neutral, natural atoms. The wavelength is set to λ = 1.5406 Å (copper Kα₁) throughout.

Polymorph F1's values are those of ordering F1-1 (P1, 63 atoms) alone. It stands for 99% of the weight at 300 K, which is its own and that of any other orderings that weren't calculated and are assigned to it. It is periodic, so disorder among the sites isn't included.

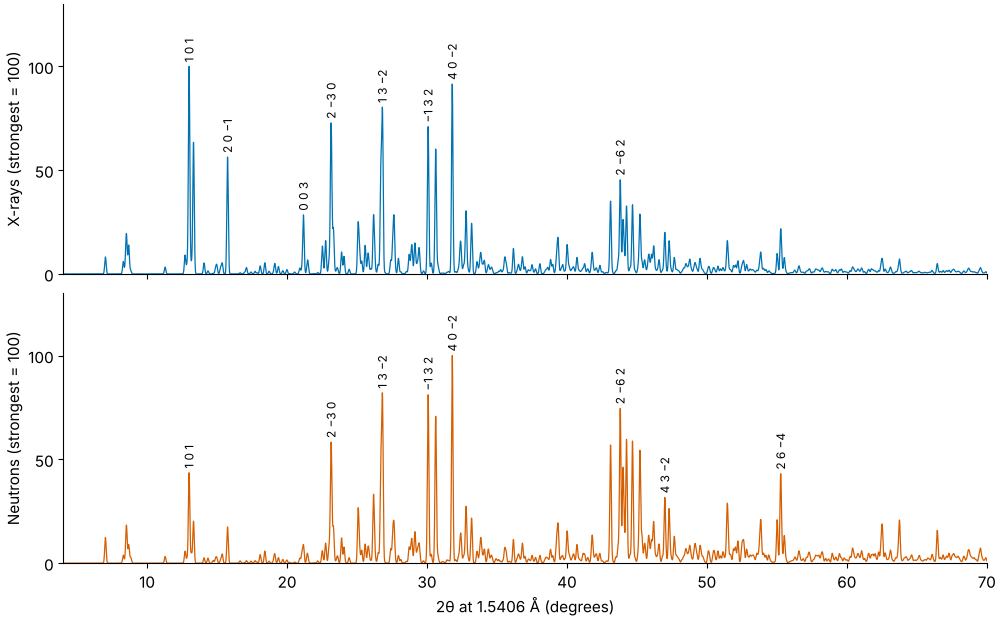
The calculated powder pattern of F1, for X-rays (top) and neutrons (bottom). Lines are given a full width of 0.12°, and some strong peaks are labelled, in the conventional cell of F1, by the reflection that adds the most at their top.

## Polymorph F1

DFT's static cell, in P1, has a = 11.907, b = 12.246 and c = 14.121 Å, with α = 106.2°, β = 105.1° and γ = 110.2°. The thermal strain comes from the learned potential's phonons in twelve strained cells. To first order it is the elastic compliance times Σ E·γ/V, where E is a mode's energy with its zero-point part, γ its Grüneisen tensor and V the volume. At 300 K that gives 0.77%, 1.19% and 0.54% along a, b and c. The cell then has a = 11.999, b = 12.391 and c = 14.198 Å, with α = 105.9°, β = 104.8° and γ = 110.4°, which is 2.8% larger in volume. The fractional coordinates are left as DFT's.

### Thermal motion

An atom of mass m has U = Σ E·e·e*/(m·ω²), averaged over the mesh's wave vectors and summed over the branches, where E is a mode's energy with its zero-point part and e the atom's part of its eigenvector. These come from the learned potential's harmonic phonons, on a mesh of 6×6×6. A finite mesh misses a little of the longest waves' motion. At 300 K the distinct sites have the following, in Å², with B = 8π²U for the mean.

| Element and Wyckoff letter | x | y | z | Least U | Middle | Greatest | Mean U | B |
| --- | --- | --- | --- | --- | --- | --- | --- | --- |
| Na a | 0.8786 | 0.0682 | 0.8494 | 0.0243 | 0.0429 | 0.0543 | 0.0405 | 3.20 |
| Na a | 0.7157 | 0.5645 | 0.5077 | 0.0299 | 0.0303 | 0.0437 | 0.0346 | 2.73 |
| Na a | 0.3770 | 0.5728 | 0.8419 | 0.0229 | 0.0407 | 0.0441 | 0.0359 | 2.83 |
| Na a | 0.7163 | 0.9011 | 0.5108 | 0.0243 | 0.0351 | 0.0396 | 0.0330 | 2.60 |
| Na a | 0.7367 | 0.2363 | 0.5166 | 0.0256 | 0.0331 | 0.0455 | 0.0347 | 2.74 |
| Na a | 0.8904 | 0.7301 | 0.8502 | 0.0250 | 0.0369 | 0.0488 | 0.0369 | 2.92 |
| Na a | 0.5555 | 0.0633 | 0.1714 | 0.0281 | 0.0319 | 0.0376 | 0.0325 | 2.57 |
| Na a | 0.2336 | 0.0922 | 0.5169 | 0.0210 | 0.0470 | 0.0637 | 0.0439 | 3.47 |
| Na a | 0.5679 | 0.4110 | 0.1817 | 0.0272 | 0.0323 | 0.0398 | 0.0331 | 2.61 |
| Ca a | 0.5496 | 0.7366 | 0.1811 | 0.0197 | 0.0212 | 0.0293 | 0.0234 | 1.85 |
| Cu a | 0.8840 | 0.4763 | 0.0154 | 0.0348 | 0.0436 | 0.0834 | 0.0539 | 4.26 |
| Cu a | 0.2392 | 0.8066 | 0.6974 | 0.0319 | 0.0344 | 0.0744 | 0.0469 | 3.70 |
| Cu a | 0.5406 | 0.1736 | 0.8764 | 0.0281 | 0.0412 | 0.1196 | 0.0630 | 4.97 |
| Cu a | 0.4190 | 0.2375 | 0.3305 | 0.0294 | 0.0351 | 0.0689 | 0.0445 | 3.51 |
| Cu a | 0.1911 | 0.7938 | 0.2075 | 0.0361 | 0.0413 | 0.0604 | 0.0459 | 3.63 |
| Cu a | 0.3486 | 0.5519 | 0.4630 | 0.0324 | 0.0412 | 0.1504 | 0.0747 | 5.89 |
| Cu a | 0.1808 | 0.4467 | 0.1672 | 0.0301 | 0.0484 | 0.1604 | 0.0796 | 6.29 |
| Cu a | 0.1801 | 0.1061 | 0.1721 | 0.0320 | 0.0397 | 0.0578 | 0.0432 | 3.41 |
| Cu a | 0.1870 | 0.6885 | 0.9418 | 0.0335 | 0.0454 | 0.0662 | 0.0483 | 3.82 |
| Br a | 0.9777 | 0.9826 | 0.0120 | 0.0232 | 0.0318 | 0.0328 | 0.0293 | 2.31 |
| Br a | 0.7741 | 0.1384 | 0.6820 | 0.0202 | 0.0257 | 0.0375 | 0.0278 | 2.20 |
| Br a | 0.4642 | 0.7752 | 0.5162 | 0.0226 | 0.0259 | 0.0360 | 0.0282 | 2.22 |
| Br a | 0.9839 | 0.9935 | 0.5287 | 0.0240 | 0.0281 | 0.0684 | 0.0402 | 3.17 |
| Br a | 0.9709 | 0.3254 | 0.0185 | 0.0256 | 0.0304 | 0.0342 | 0.0300 | 2.37 |
| Br a | 0.7834 | 0.4781 | 0.6813 | 0.0224 | 0.0281 | 0.0329 | 0.0278 | 2.19 |
| Br a | 0.4854 | 0.1255 | 0.5300 | 0.0212 | 0.0224 | 0.0389 | 0.0275 | 2.17 |
| Br a | 0.9984 | 0.3333 | 0.5294 | 0.0274 | 0.0326 | 0.0660 | 0.0420 | 3.32 |
| Br a | 0.0272 | 0.6783 | 0.0254 | 0.0241 | 0.0305 | 0.0352 | 0.0300 | 2.37 |
| Br a | 0.7700 | 0.8046 | 0.6766 | 0.0199 | 0.0250 | 0.0284 | 0.0245 | 1.93 |
| Br a | 0.4453 | 0.4145 | 0.4777 | 0.0224 | 0.0278 | 0.0420 | 0.0307 | 2.43 |
| Br a | 0.0047 | 0.6777 | 0.5591 | 0.0218 | 0.0260 | 0.0666 | 0.0381 | 3.01 |
| Br a | 0.3207 | 0.6530 | 0.6686 | 0.0187 | 0.0261 | 0.0394 | 0.0281 | 2.22 |
| Br a | 0.1359 | 0.8256 | 0.3597 | 0.0244 | 0.0306 | 0.0407 | 0.0319 | 2.52 |
| Br a | 0.8198 | 0.4829 | 0.1704 | 0.0220 | 0.0296 | 0.0739 | 0.0418 | 3.30 |
| Br a | 0.3148 | 0.6700 | 0.2199 | 0.0250 | 0.0262 | 0.0652 | 0.0388 | 3.06 |
| Br a | 0.3358 | 0.0115 | 0.6947 | 0.0186 | 0.0250 | 0.0328 | 0.0255 | 2.01 |
| Br a | 0.1091 | 0.1248 | 0.3246 | 0.0232 | 0.0298 | 0.0410 | 0.0313 | 2.47 |
| Br a | 0.7794 | 0.7812 | 0.1311 | 0.0244 | 0.0290 | 0.0662 | 0.0399 | 3.15 |
| Br a | 0.3249 | 0.0105 | 0.2191 | 0.0199 | 0.0246 | 0.0551 | 0.0332 | 2.62 |
| Br a | 0.3314 | 0.3295 | 0.6924 | 0.0234 | 0.0305 | 0.0566 | 0.0368 | 2.91 |
| Br a | 0.1315 | 0.4629 | 0.3329 | 0.0259 | 0.0349 | 0.0408 | 0.0338 | 2.67 |
| Br a | 0.7885 | 0.1265 | 0.1361 | 0.0273 | 0.0351 | 0.0653 | 0.0426 | 3.36 |
| Br a | 0.3043 | 0.3229 | 0.1852 | 0.0201 | 0.0234 | 0.0308 | 0.0248 | 1.96 |
| Br a | 0.6509 | 0.3173 | 0.3435 | 0.0214 | 0.0238 | 0.0289 | 0.0247 | 1.95 |
| Br a | 0.4507 | 0.4863 | 0.0152 | 0.0223 | 0.0239 | 0.0288 | 0.0250 | 1.97 |
| Br a | 0.1277 | 0.1505 | 0.8338 | 0.0273 | 0.0338 | 0.0356 | 0.0323 | 2.55 |
| Br a | 0.6605 | 0.3831 | 0.8950 | 0.0224 | 0.0330 | 0.0594 | 0.0383 | 3.02 |
| Br a | 0.6630 | 0.6611 | 0.3432 | 0.0197 | 0.0231 | 0.0472 | 0.0300 | 2.37 |
| Br a | 0.4252 | 0.8003 | 0.0173 | 0.0206 | 0.0248 | 0.0353 | 0.0269 | 2.12 |
| Br a | 0.1109 | 0.4711 | 0.8196 | 0.0260 | 0.0311 | 0.0398 | 0.0323 | 2.55 |
| Br a | 0.6247 | 0.6823 | 0.8311 | 0.0221 | 0.0237 | 0.0389 | 0.0282 | 2.23 |
| Br a | 0.6635 | 0.9894 | 0.3411 | 0.0196 | 0.0231 | 0.0439 | 0.0289 | 2.28 |
| Br a | 0.4633 | 0.1591 | 0.0171 | 0.0218 | 0.0240 | 0.0317 | 0.0258 | 2.04 |
| Br a | 0.1504 | 0.8201 | 0.8393 | 0.0200 | 0.0270 | 0.0323 | 0.0264 | 2.09 |
| Br a | 0.6218 | 0.0162 | 0.8420 | 0.0216 | 0.0265 | 0.0411 | 0.0297 | 2.35 |
| Pd a | 0.5534 | 0.0681 | 0.6836 | 0.0192 | 0.0195 | 0.0211 | 0.0199 | 1.57 |
| Pd a | 0.5458 | 0.7318 | 0.6749 | 0.0183 | 0.0203 | 0.0209 | 0.0198 | 1.57 |
| Hg a | 0.1942 | 0.3977 | 0.9754 | 0.0261 | 0.0398 | 0.0724 | 0.0461 | 3.64 |
| Hg a | 0.5591 | 0.4007 | 0.6934 | 0.0227 | 0.0412 | 0.0447 | 0.0362 | 2.86 |
| Hg a | 0.9181 | 0.8962 | 0.3280 | 0.0235 | 0.0468 | 0.0658 | 0.0454 | 3.58 |
| Hg a | 0.9164 | 0.2286 | 0.3319 | 0.0290 | 0.0378 | 0.0515 | 0.0394 | 3.11 |
| Hg a | 0.9797 | 0.5952 | 0.3658 | 0.0252 | 0.0533 | 0.0924 | 0.0570 | 4.50 |
| Hg a | 0.2103 | 0.0631 | 0.9837 | 0.0265 | 0.0388 | 0.0811 | 0.0488 | 3.85 |

| T (K) | Mean U of Na | Mean U of Ca | Mean U of Cu | Mean U of Br | Mean U of Pd | Mean U of Hg |
| --- | --- | --- | --- | --- | --- | --- |
| 0 | 0.0062 | 0.0032 | 0.0047 | 0.0031 | 0.0019 | 0.0025 |
| 100 | 0.0135 | 0.0086 | 0.0191 | 0.0109 | 0.0069 | 0.0153 |
| 200 | 0.0246 | 0.0159 | 0.0372 | 0.0211 | 0.0134 | 0.0304 |
| 300 | 0.0361 | 0.0234 | 0.0556 | 0.0315 | 0.0199 | 0.0455 |
| 400 | 0.0478 | 0.0310 | 0.0739 | 0.0419 | 0.0264 | 0.0606 |
| 600 | 0.0714 | 0.0463 | 0.1108 | 0.0627 | 0.0396 | 0.0909 |
| 900 | 0.1068 | 0.0693 | 0.1661 | 0.0940 | 0.0593 | 0.1363 |

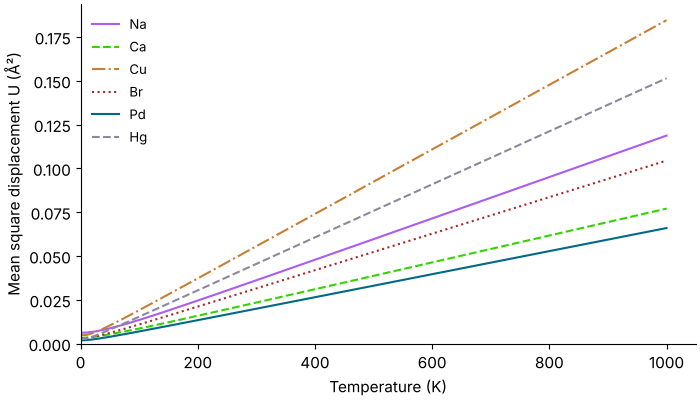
The harmonic mean square displacement along one direction in F1, averaged over directions and over each element's atoms. What remains at 0 K is zero-point motion.

### The strongest X-ray line, worked through

For 1 0 1, d = 6.8039 Å, so 2θ = 13.00° and sin θ/λ = 0.0735 per Å. Each element's sum is over its atoms in the calculated cell of 63, and holds their phases and thermal factors.

| Element | f (electrons) | Sum, real part | Imaginary part |
| --- | --- | --- | --- |
| Na | 10.20 | 0.139 | −1.030 |
| Ca | 18.28 | −0.119 | −0.984 |
| Cu | 27.89 | −0.011 | 0.465 |
| Br | 33.54 | 0.012 | −0.508 |
| Pd | 44.39 | 0.262 | 1.963 |
| Hg | 77.75 | 0.277 | 5.541 |

Adding f times each sum gives |F| = 486.5 electrons. The line's strength is |F|² times the number of equivalent reflections, 2, times the Lorentz and polarisation factor (1 + cos²2θ)/(sin²θ·cos θ) = 153.1. Neutrons have the same form without the factor 1 + cos²2θ.

### Lines

From 2θ = 3.1° to 70°, 416 distinct reflections reach 1% of the strongest for X-rays or for neutrons. These are the 150 strongest. Reflections that overlap are listed apart.

| h k l | d (Å) | 2θ (°) | Equivalents | X-ray F (electrons) | X-ray strength (strongest = 100) | Neutron F (fm) | Neutron strength (strongest = 100) |
| --- | --- | --- | --- | --- | --- | --- | --- |
| 0 0 1 | 12.5786 | 7.02 | 2 | 74.9 | 8.2 | 21.3 | 12.4 |
| 0 1 0 | 10.6450 | 8.30 | 2 | 75.6 | 6.0 | 14.1 | 3.9 |
| 0 1 −1 | 10.4459 | 8.46 | 2 | 61.2 | 3.8 | 10.4 | 2.0 |
| 1 0 0 | 10.3627 | 8.53 | 2 | 133.9 | 17.8 | 30.7 | 17.5 |
| 1 0 −1 | 10.1728 | 8.69 | 2 | 120.3 | 13.8 | 22.2 | 8.8 |
| 1 1 −1 | 6.9576 | 12.71 | 2 | 142.9 | 9.0 | 26.2 | 5.8 |
| 0 1 1 | 6.8801 | 12.86 | 2 | 101.7 | 4.5 | 16.2 | 2.1 |
| 1 0 1 | 6.8039 | 13.00 | 2 | 486.5 | 100.0 | 73.9 | 43.8 |
| 0 1 −2 | 6.7199 | 13.16 | 2 | 110.2 | 5.0 | 24.0 | 4.5 |
| 1 0 −2 | 6.6439 | 13.32 | 2 | 396.9 | 63.4 | 51.5 | 20.3 |
| 0 0 2 | 6.2893 | 14.07 | 2 | 121.4 | 5.3 | 19.3 | 2.6 |
| 1 −2 1 | 5.9090 | 14.98 | 2 | 111.5 | 3.9 | 19.7 | 2.4 |
| −2 1 1 | 5.7605 | 15.37 | 2 | 130.6 | 5.1 | 27.3 | 4.3 |
| 2 0 −1 | 5.6227 | 15.75 | 2 | 444.0 | 56.4 | 56.6 | 17.6 |
| 1 −2 2 | 4.9024 | 18.08 | 2 | 133.5 | 3.8 | 31.4 | 4.1 |
| −2 1 2 | 4.8147 | 18.41 | 2 | 161.2 | 5.4 | 38.1 | 5.9 |
| 1 0 2 | 4.6358 | 19.13 | 2 | 156.5 | 4.7 | 29.7 | 3.3 |
| 0 1 −3 | 4.5755 | 19.38 | 2 | 138.1 | 3.6 | 27.0 | 2.7 |
| 0 2 −3 | 4.2146 | 21.06 | 2 | 124.0 | 2.4 | 39.2 | 4.8 |
| 0 0 3 | 4.1929 | 21.17 | 2 | 426.3 | 28.3 | 52.7 | 8.5 |
| 2 0 −3 | 4.1410 | 21.44 | 2 | 161.3 | 3.9 | 36.4 | 4.0 |
| 1 −3 1 | 4.1298 | 21.50 | 2 | 164.4 | 4.1 | 22.2 | 1.5 |
| 1 −3 0 | 3.9440 | 22.53 | 2 | 310.8 | 13.2 | 44.8 | 5.5 |
| 1 −3 2 | 3.9037 | 22.76 | 2 | 328.0 | 14.4 | 54.8 | 8.0 |
| 2 −3 0 | 3.8412 | 23.14 | 2 | 500.9 | 32.4 | 101.2 | 26.6 |
| 0 3 −1 | 3.8404 | 23.14 | 2 | 458.3 | 27.2 | 87.7 | 19.9 |
| 2 −3 1 | 3.8323 | 23.19 | 2 | 381.3 | 18.7 | 81.7 | 17.2 |
| 0 3 −2 | 3.8119 | 23.32 | 2 | 397.5 | 20.1 | 79.9 | 16.3 |
| 3 0 −1 | 3.7210 | 23.89 | 2 | 295.4 | 10.5 | 70.9 | 12.3 |
| 3 0 −2 | 3.6942 | 24.07 | 2 | 266.7 | 8.5 | 56.9 | 7.8 |
| 0 3 0 | 3.5483 | 25.08 | 2 | 432.3 | 20.4 | 95.4 | 20.2 |
| 1 1 −4 | 3.5441 | 25.11 | 2 | 189.9 | 3.9 | 54.8 | 6.7 |
| −2 3 1 | 3.5334 | 25.18 | 2 | 301.6 | 9.8 | 50.8 | 5.7 |
| 2 −3 2 | 3.5126 | 25.34 | 2 | 240.3 | 6.2 | 53.5 | 6.2 |
| −1 3 1 | 3.4799 | 25.58 | 2 | 281.6 | 8.3 | 42.4 | 3.8 |
| 2 2 −2 | 3.4788 | 25.59 | 2 | 217.0 | 4.9 | 49.4 | 5.2 |
| 3 0 0 | 3.4542 | 25.77 | 2 | 219.2 | 5.0 | 38.2 | 3.1 |
| 1 0 3 | 3.4482 | 25.82 | 2 | 228.2 | 5.4 | 47.8 | 4.8 |
| 2 0 2 | 3.4019 | 26.17 | 2 | 449.6 | 20.2 | 111.0 | 25.2 |
| 1 0 −4 | 3.3989 | 26.20 | 2 | 258.2 | 6.6 | 56.8 | 6.6 |
| 3 0 −3 | 3.3909 | 26.26 | 2 | 256.6 | 6.5 | 51.5 | 5.4 |
| 0 2 −4 | 3.3600 | 26.51 | 2 | 215.4 | 4.5 | 49.4 | 4.9 |
| 3 −3 0 | 3.3355 | 26.70 | 2 | 709.1 | 48.1 | 152.1 | 45.6 |
| 2 0 −4 | 3.3219 | 26.82 | 2 | 579.0 | 31.8 | 140.1 | 38.4 |
| 1 3 −2 | 3.3215 | 26.82 | 2 | 674.6 | 43.1 | 141.1 | 38.9 |
| 3 1 −2 | 3.2515 | 27.41 | 2 | 268.9 | 6.5 | 60.6 | 6.9 |
| 1 3 −1 | 3.2343 | 27.56 | 2 | 416.5 | 15.5 | 85.4 | 13.5 |
| 3 −3 1 | 3.2246 | 27.64 | 2 | 345.9 | 10.6 | 63.4 | 7.4 |
| −3 3 1 | 3.2235 | 27.65 | 2 | 390.2 | 13.5 | 70.9 | 9.3 |
| 1 3 −3 | 3.1889 | 27.96 | 2 | 293.9 | 7.5 | 45.1 | 3.7 |
| 0 3 1 | 3.1056 | 28.72 | 2 | 332.9 | 9.1 | 66.0 | 7.5 |
| 2 −1 3 | 3.0930 | 28.84 | 2 | 216.5 | 3.8 | 54.6 | 5.1 |
| −2 3 2 | 3.0852 | 28.92 | 2 | 380.5 | 11.7 | 74.6 | 9.4 |
| 2 −3 3 | 3.0622 | 29.14 | 2 | 409.7 | 13.3 | 89.5 | 13.4 |
| 3 0 1 | 3.0424 | 29.33 | 2 | 228.4 | 4.1 | 58.7 | 5.7 |
| 0 3 −4 | 3.0320 | 29.44 | 2 | 385.7 | 11.6 | 71.6 | 8.4 |
| 1 3 0 | 2.9724 | 30.04 | 2 | 302.4 | 6.8 | 55.1 | 4.8 |
| 3 0 −4 | 2.9708 | 30.06 | 2 | 188.7 | 2.6 | 51.3 | 4.1 |
| −1 3 2 | 2.9681 | 30.08 | 2 | 906.7 | 61.0 | 212.7 | 71.1 |
| 3 −1 2 | 2.9195 | 30.60 | 2 | 203.0 | 2.9 | 51.2 | 4.0 |
| 1 −3 4 | 2.9170 | 30.62 | 2 | 886.4 | 56.1 | 208.1 | 65.9 |
| 4 0 −2 | 2.8114 | 31.80 | 2 | 1178.2 | 91.4 | 265.7 | 100.0 |
| 2 3 −2 | 2.7619 | 32.39 | 2 | 288.0 | 5.2 | 49.8 | 3.4 |
| 4 0 −1 | 2.7583 | 32.43 | 2 | 336.9 | 7.2 | 75.4 | 7.8 |
| 2 3 −3 | 2.7440 | 32.61 | 2 | 241.8 | 3.6 | 47.3 | 3.0 |
| 1 0 4 | 2.7286 | 32.80 | 2 | 626.5 | 24.2 | 128.8 | 22.2 |
| 1 0 −5 | 2.6971 | 33.19 | 2 | 619.3 | 23.0 | 124.4 | 20.2 |
| 0 3 2 | 2.6670 | 33.58 | 2 | 270.5 | 4.3 | 57.5 | 4.2 |
| −2 3 3 | 2.6475 | 33.83 | 2 | 300.2 | 5.2 | 67.1 | 5.7 |
| 4 −3 1 | 2.6456 | 33.86 | 2 | 279.4 | 4.5 | 68.7 | 6.0 |
| 2 −3 4 | 2.6272 | 34.10 | 2 | 260.7 | 3.8 | 57.7 | 4.1 |
| 2 3 −4 | 2.6066 | 34.38 | 2 | 168.3 | 1.6 | 53.2 | 3.5 |
| −1 3 3 | 2.5231 | 35.55 | 2 | 381.0 | 7.5 | 75.9 | 6.6 |
| 1 −3 5 | 2.4812 | 36.17 | 2 | 479.2 | 11.4 | 95.8 | 10.3 |
| 2 3 0 | 2.4576 | 36.53 | 2 | 282.0 | 3.9 | 56.0 | 3.4 |
| 4 −3 2 | 2.4414 | 36.78 | 2 | 269.1 | 3.5 | 54.7 | 3.2 |
| 4 −2 2 | 2.4382 | 36.83 | 2 | 331.8 | 5.3 | 80.0 | 6.9 |
| −4 3 3 | 2.4275 | 37.00 | 2 | 270.4 | 3.5 | 55.0 | 3.2 |
| 2 3 −5 | 2.3961 | 37.51 | 2 | 303.7 | 4.2 | 57.8 | 3.5 |
| 4 0 1 | 2.3623 | 38.06 | 2 | 280.0 | 3.5 | 46.5 | 2.2 |
| 1 3 2 | 2.3169 | 38.84 | 2 | 291.5 | 3.6 | 52.7 | 2.7 |
| 4 0 −5 | 2.3087 | 38.98 | 2 | 300.8 | 3.8 | 51.1 | 2.5 |
| 0 3 3 | 2.2934 | 39.25 | 2 | 199.1 | 1.6 | 60.0 | 3.5 |
| 3 −3 4 | 2.2889 | 39.33 | 2 | 399.6 | 6.6 | 84.7 | 6.9 |
| −3 3 4 | 2.2873 | 39.36 | 2 | 409.3 | 6.9 | 86.7 | 7.2 |
| −5 3 2 | 2.2854 | 39.39 | 2 | 334.2 | 4.6 | 76.4 | 5.6 |
| 1 3 −6 | 2.2516 | 40.01 | 2 | 555.4 | 12.3 | 118.6 | 13.1 |
| 3 0 −6 | 2.2146 | 40.71 | 2 | 394.7 | 6.0 | 84.9 | 6.5 |
| 5 0 −1 | 2.1859 | 41.27 | 2 | 359.9 | 4.8 | 68.4 | 4.1 |
| 5 0 −4 | 2.1590 | 41.81 | 2 | 478.8 | 8.3 | 113.5 | 11.1 |
| 0 0 6 | 2.0964 | 43.11 | 2 | 1014.2 | 34.7 | 263.5 | 56.6 |
| 5 0 0 | 2.0725 | 43.64 | 2 | 305.8 | 3.1 | 72.4 | 4.2 |
| 4 0 −6 | 2.0705 | 43.68 | 2 | 286.1 | 2.7 | 74.0 | 4.4 |
| 2 −6 2 | 2.0649 | 43.81 | 2 | 1175.0 | 44.9 | 306.5 | 74.4 |
| 3 3 0 | 2.0559 | 44.01 | 2 | 873.1 | 24.5 | 236.0 | 43.8 |
| 1 −1 6 | 2.0522 | 44.09 | 2 | 281.8 | 2.5 | 66.5 | 3.5 |
| −1 1 6 | 2.0516 | 44.11 | 2 | 338.3 | 3.7 | 88.4 | 6.1 |
| 5 −3 2 | 2.0452 | 44.25 | 2 | 960.5 | 29.3 | 263.0 | 53.8 |
| 2 −6 1 | 2.0433 | 44.29 | 2 | 368.6 | 4.3 | 100.8 | 7.9 |
| −5 3 4 | 2.0266 | 44.68 | 2 | 962.1 | 28.8 | 256.9 | 50.5 |
| 2 4 0 | 2.0259 | 44.70 | 2 | 262.8 | 2.1 | 75.7 | 4.4 |
| 3 3 −6 | 2.0040 | 45.21 | 2 | 940.5 | 26.8 | 260.6 | 50.9 |
| 2 3 2 | 1.9975 | 45.36 | 2 | 410.3 | 5.1 | 121.7 | 11.0 |
| 0 3 4 | 1.9908 | 45.53 | 2 | 397.4 | 4.7 | 90.3 | 6.0 |
| 3 2 2 | 1.9880 | 45.59 | 2 | 275.5 | 2.3 | 76.4 | 4.3 |
| 4 −3 4 | 1.9784 | 45.83 | 2 | 291.7 | 2.5 | 80.7 | 4.8 |
| −2 3 5 | 1.9772 | 45.86 | 2 | 386.7 | 4.4 | 81.2 | 4.8 |
| 3 −6 3 | 1.9697 | 46.04 | 2 | 429.6 | 5.4 | 94.7 | 6.5 |
| −4 3 5 | 1.9651 | 46.16 | 2 | 281.5 | 2.3 | 87.5 | 5.5 |
| 2 −3 6 | 1.9639 | 46.19 | 2 | 411.6 | 4.9 | 98.3 | 7.0 |
| 1 −6 4 | 1.9628 | 46.21 | 2 | 483.0 | 6.7 | 109.0 | 8.6 |
| 0 3 −7 | 1.9480 | 46.59 | 2 | 446.9 | 5.7 | 99.2 | 7.0 |
| 4 3 −2 | 1.9322 | 46.99 | 2 | 645.5 | 11.6 | 163.8 | 18.8 |
| 6 −3 0 | 1.9318 | 47.00 | 2 | 438.8 | 5.3 | 103.2 | 7.5 |
| −6 3 3 | 1.9202 | 47.30 | 2 | 688.4 | 13.0 | 170.5 | 20.2 |
| 4 3 −5 | 1.9065 | 47.66 | 2 | 433.6 | 5.1 | 105.3 | 7.6 |
| 4 1 2 | 1.9055 | 47.69 | 2 | 289.4 | 2.2 | 78.0 | 4.2 |
| 3 −6 4 | 1.8764 | 48.48 | 2 | 321.0 | 2.7 | 80.1 | 4.3 |
| −2 6 1 | 1.8653 | 48.78 | 2 | 466.2 | 5.5 | 92.7 | 5.7 |
| 4 0 −7 | 1.8520 | 49.16 | 2 | 337.2 | 2.8 | 86.9 | 4.9 |
| 6 0 −4 | 1.8471 | 49.29 | 2 | 294.6 | 2.2 | 74.4 | 3.6 |
| 3 3 −7 | 1.8401 | 49.49 | 2 | 370.7 | 3.4 | 77.8 | 3.9 |
| 0 6 −5 | 1.8372 | 49.58 | 2 | 279.9 | 1.9 | 74.9 | 3.6 |
| 2 2 4 | 1.8201 | 50.08 | 2 | 273.6 | 1.8 | 76.0 | 3.6 |
| 1 6 −3 | 1.8041 | 50.55 | 2 | 252.7 | 1.5 | 76.2 | 3.6 |
| 1 3 4 | 1.7962 | 50.79 | 2 | 332.1 | 2.6 | 80.3 | 4.0 |
| 3 −3 6 | 1.7755 | 51.42 | 2 | 463.7 | 4.9 | 118.4 | 8.4 |
| −3 3 6 | 1.7744 | 51.46 | 2 | 376.5 | 3.2 | 100.8 | 6.1 |
| 5 0 2 | 1.7739 | 51.47 | 2 | 525.1 | 6.2 | 130.6 | 10.3 |
| −4 3 6 | 1.7608 | 51.89 | 2 | 361.9 | 2.9 | 88.1 | 4.6 |
| 4 −6 4 | 1.7563 | 52.03 | 2 | 284.8 | 1.8 | 82.7 | 4.0 |
| 1 3 −8 | 1.7504 | 52.22 | 2 | 466.0 | 4.7 | 117.4 | 8.1 |
| 0 6 −6 | 1.7410 | 52.52 | 2 | 328.9 | 2.3 | 101.8 | 6.0 |
| 2 3 −8 | 1.7381 | 52.62 | 2 | 406.7 | 3.5 | 95.9 | 5.3 |
| 5 0 −7 | 1.7314 | 52.83 | 2 | 428.9 | 3.9 | 98.5 | 5.6 |
| 5 3 −4 | 1.7039 | 53.76 | 2 | 287.9 | 1.7 | 88.0 | 4.3 |
| 4 0 4 | 1.7010 | 53.85 | 2 | 616.2 | 7.7 | 169.0 | 16.0 |
| 1 6 −6 | 1.6847 | 54.42 | 2 | 263.1 | 1.4 | 83.0 | 3.8 |
| 6 −6 0 | 1.6677 | 55.02 | 2 | 671.9 | 8.8 | 185.6 | 18.6 |
| 4 0 −8 | 1.6610 | 55.26 | 2 | 606.9 | 7.1 | 164.5 | 14.5 |
| 2 6 −4 | 1.6607 | 55.27 | 2 | 765.2 | 11.2 | 207.3 | 23.1 |
| −1 6 2 | 1.6593 | 55.32 | 2 | 539.6 | 5.6 | 132.4 | 9.4 |
| −3 6 3 | 1.6538 | 55.52 | 2 | 462.2 | 4.1 | 108.3 | 6.3 |
| 6 −6 1 | 1.6534 | 55.53 | 2 | 346.3 | 2.3 | 87.6 | 4.1 |
| 6 3 −5 | 1.4898 | 62.27 | 2 | 309.3 | 1.4 | 102.8 | 4.7 |
| 3 6 −6 | 1.4858 | 62.46 | 2 | 439.7 | 2.8 | 115.9 | 6.0 |
| −2 6 4 | 1.4841 | 62.54 | 2 | 627.9 | 5.7 | 183.2 | 14.9 |
| 2 −6 8 | 1.4585 | 63.76 | 2 | 676.3 | 6.4 | 210.5 | 19.1 |
| 8 0 −4 | 1.4057 | 66.46 | 2 | 596.0 | 4.5 | 187.0 | 14.2 |
| 3 6 0 | 1.3506 | 69.55 | 2 | 464.9 | 2.5 | 126.8 | 6.2 |

## Limits

As a test, six supercells were drawn from the harmonic phonons' own distribution of displacements, with zero-point motion. This is the rms force that the harmonic constants miss in them, as a share of the whole, at the first of 100, 300 and 600 K where it passes 40%. The test's supercell is smaller than the phonons', and has harmonic constants of its own. A large share need not shift an element's mean frequency much.

| T (K) | All atoms of F1 | Na | Ca | Cu | Br | Pd | Hg |
| --- | --- | --- | --- | --- | --- | --- | --- |
| 100 | 29% | 30% | 18% | 44% | 29% | 13% | 26% |
| 300 | 53% | 47% | 32% | 77% | 50% | 24% | 44% |

Texture, absorption, anomalous scattering and diffuse scattering are left out. The peaks' angles have no error bar, since the learned potential's relaxed structure is too far from DFT's for their lines to be compared. Each ordering is periodic, so lines that come only from its order would be weaker, broader or absent in a disordered sample. Neutrons are strongly absorbed by natural Hg, and that absorption is left out. For these phonons DFT's structure of F1 was relaxed afresh in the learned potential, which changed it by 1.3% in volume and up to 0.62 Å in an atom's place. Only the thermal motion and expansion come from the result, which can differ from the search's structure too. In F1 53% of the rms force at 300 K isn't harmonic, so its values at that temperature and above are rough. For Cu in F1 44% of the rms force isn't harmonic at 100 K, so that element's motion is rough from there. No separate long-range electric term is added to the phonons, so the splitting of longitudinal from transverse optical modes is missing at Γ and rough near it.
